# Local structure and the atoms' vibrations: MgTiH2N, polymorph S1

The nominal charges in MgTiH2N are Mg +2, Ti +3, H -1 and N -3.

The phonons here are calculated in the learned interatomic potential that was used for the structure search.

Total scattering and X-ray absorption fine structure see distances between atoms, blurred by vibration. Neighbours tend to move together, so the blur is less than their separate motions would give. For two atoms joined by the unit vector d, the mean square relative displacement is σ² = d·U₁·d + d·U₂·d − 2⟨(d·u₁)(d·u₂)⟩, where U is an atom's own mean square displacement and the last term is summed over all the phonons with their phases.

Polymorph S1's values are those of ordering S1 (Cc, 60 atoms) alone. It stands for 100% of the weight at 300 K, which is its own and that of any other orderings that weren't calculated and are assigned to it. It is periodic, so disorder among the sites isn't included.

## Polymorph S1

The phonons are the learned potential's, from a supercell of 3660 atoms and a mesh of 12×12×2 wave vectors. Distances are those of its static structure, with no thermal expansion.

### Near contacts

Each row is a set of contacts that symmetry makes equal, in the first shell of its two elements. Two elements are listed if their shortest distance is within 1.25 times the larger of their nearest-neighbour distances. A shell ends at the widest gap in their distances that begins within 1.35 times the shortest. σ² is in Å². The last column is the share of the two atoms' separate motion at 300 K that their moving together removes.

| Pair | Length (Å) | In the primitive cell | σ² at 20 K | σ² at 100 K | σ² at 200 K | σ² at 300 K | σ² at 450 K | σ² at 600 K | Correlation |
| --- | --- | --- | --- | --- | --- | --- | --- | --- | --- |
| H–H | 2.039 | 2 | 0.0265 | 0.0267 | 0.0271 | 0.0278 | 0.0295 | 0.0320 | 17% |
| H–H | 2.039 | 2 | 0.0265 | 0.0267 | 0.0271 | 0.0278 | 0.0295 | 0.0320 | 17% |
| H–H | 2.039 | 2 | 0.0265 | 0.0267 | 0.0271 | 0.0278 | 0.0295 | 0.0320 | 16% |
| H–H | 2.039 | 2 | 0.0265 | 0.0267 | 0.0271 | 0.0278 | 0.0295 | 0.0320 | 17% |
| H–H | 2.039 | 2 | 0.0265 | 0.0267 | 0.0271 | 0.0278 | 0.0295 | 0.0320 | 17% |
| H–H | 2.039 | 2 | 0.0265 | 0.0267 | 0.0271 | 0.0278 | 0.0295 | 0.0320 | 17% |
| H–H | 2.149 | 2 | 0.0279 | 0.0283 | 0.0289 | 0.0299 | 0.0321 | 0.0354 | 18% |
| H–H | 2.149 | 2 | 0.0280 | 0.0283 | 0.0290 | 0.0299 | 0.0321 | 0.0354 | 18% |
| H–H | 2.149 | 2 | 0.0279 | 0.0283 | 0.0289 | 0.0299 | 0.0321 | 0.0354 | 18% |
| Mg–H | 1.883 | 2 | 0.0153 | 0.0153 | 0.0155 | 0.0159 | 0.0170 | 0.0188 | 42% |
| Mg–H | 1.883 | 2 | 0.0153 | 0.0153 | 0.0155 | 0.0159 | 0.0171 | 0.0188 | 42% |
| Mg–H | 1.883 | 2 | 0.0153 | 0.0153 | 0.0155 | 0.0159 | 0.0171 | 0.0188 | 42% |
| Mg–H | 1.923 | 2 | 0.0164 | 0.0165 | 0.0169 | 0.0175 | 0.0191 | 0.0214 | 37% |
| Mg–H | 1.923 | 2 | 0.0164 | 0.0165 | 0.0169 | 0.0175 | 0.0191 | 0.0214 | 37% |
| Mg–H | 1.923 | 2 | 0.0164 | 0.0165 | 0.0169 | 0.0175 | 0.0191 | 0.0214 | 37% |
| Mg–H | 1.923 | 2 | 0.0164 | 0.0165 | 0.0169 | 0.0175 | 0.0191 | 0.0214 | 37% |
| Mg–H | 1.923 | 2 | 0.0164 | 0.0165 | 0.0169 | 0.0175 | 0.0191 | 0.0214 | 37% |
| Mg–H | 1.923 | 2 | 0.0164 | 0.0165 | 0.0169 | 0.0175 | 0.0191 | 0.0214 | 37% |
| Mg–H | 1.948 | 2 | 0.0165 | 0.0165 | 0.0169 | 0.0176 | 0.0193 | 0.0216 | 34% |
| Mg–H | 1.948 | 2 | 0.0164 | 0.0165 | 0.0169 | 0.0176 | 0.0193 | 0.0216 | 34% |
| Mg–H | 1.948 | 2 | 0.0165 | 0.0165 | 0.0169 | 0.0176 | 0.0193 | 0.0216 | 34% |
| Mg–H | 1.948 | 2 | 0.0165 | 0.0165 | 0.0169 | 0.0176 | 0.0193 | 0.0216 | 34% |
| Mg–H | 1.949 | 2 | 0.0165 | 0.0165 | 0.0169 | 0.0176 | 0.0193 | 0.0216 | 34% |
| Mg–H | 1.949 | 2 | 0.0165 | 0.0165 | 0.0169 | 0.0176 | 0.0193 | 0.0216 | 34% |
| Mg–H | 1.978 | 2 | 0.0180 | 0.0181 | 0.0184 | 0.0191 | 0.0211 | 0.0238 | 21% |
| Mg–H | 1.978 | 2 | 0.0180 | 0.0181 | 0.0184 | 0.0191 | 0.0211 | 0.0238 | 21% |
| Mg–H | 1.980 | 2 | 0.0181 | 0.0181 | 0.0185 | 0.0192 | 0.0212 | 0.0239 | 21% |
| Mg–H | 1.980 | 2 | 0.0181 | 0.0181 | 0.0185 | 0.0192 | 0.0212 | 0.0239 | 21% |
| Mg–H | 1.980 | 2 | 0.0181 | 0.0181 | 0.0185 | 0.0192 | 0.0212 | 0.0239 | 21% |
| Mg–H | 1.980 | 2 | 0.0181 | 0.0181 | 0.0185 | 0.0192 | 0.0212 | 0.0239 | 21% |
| Mg–H | 2.045 | 2 | 0.0188 | 0.0205 | 0.0238 | 0.0276 | 0.0342 | 0.0415 | 35% |
| Mg–H | 2.045 | 2 | 0.0188 | 0.0205 | 0.0238 | 0.0276 | 0.0342 | 0.0415 | 35% |
| Mg–H | 2.045 | 2 | 0.0188 | 0.0205 | 0.0238 | 0.0276 | 0.0342 | 0.0415 | 35% |
| Mg–H | 2.062 | 2 | 0.0203 | 0.0206 | 0.0214 | 0.0230 | 0.0264 | 0.0307 | 11% |
| Mg–H | 2.064 | 2 | 0.0203 | 0.0206 | 0.0215 | 0.0231 | 0.0265 | 0.0309 | 11% |
| Mg–H | 2.064 | 2 | 0.0203 | 0.0206 | 0.0215 | 0.0231 | 0.0265 | 0.0309 | 11% |
| Mg–H | 2.236 | 2 | 0.0283 | 0.0395 | 0.0589 | 0.0793 | 0.1110 | 0.1436 | −14% |
| Mg–H | 2.537 | 2 | 0.0198 | 0.0211 | 0.0245 | 0.0286 | 0.0356 | 0.0434 | 4% |
| Mg–H | 2.537 | 2 | 0.0198 | 0.0211 | 0.0245 | 0.0286 | 0.0356 | 0.0434 | 4% |
| Mg–H | 2.537 | 2 | 0.0198 | 0.0211 | 0.0245 | 0.0286 | 0.0356 | 0.0434 | 4% |
| Mg–H | 2.537 | 2 | 0.0198 | 0.0211 | 0.0245 | 0.0286 | 0.0356 | 0.0434 | 4% |
| Mg–H | 2.537 | 2 | 0.0198 | 0.0211 | 0.0245 | 0.0286 | 0.0356 | 0.0434 | 4% |
| Mg–H | 2.537 | 2 | 0.0198 | 0.0211 | 0.0245 | 0.0286 | 0.0356 | 0.0434 | 4% |
| Ti–H | 1.862 | 2 | 0.0127 | 0.0128 | 0.0129 | 0.0132 | 0.0139 | 0.0150 | 28% |
| Ti–H | 1.862 | 2 | 0.0127 | 0.0128 | 0.0129 | 0.0132 | 0.0139 | 0.0150 | 28% |
| Ti–H | 1.862 | 2 | 0.0127 | 0.0128 | 0.0130 | 0.0132 | 0.0139 | 0.0150 | 28% |
| Ti–H | 1.867 | 2 | 0.0129 | 0.0129 | 0.0130 | 0.0132 | 0.0137 | 0.0146 | 23% |
| Ti–H | 1.868 | 2 | 0.0129 | 0.0129 | 0.0130 | 0.0132 | 0.0137 | 0.0147 | 24% |
| Ti–H | 1.868 | 2 | 0.0129 | 0.0129 | 0.0130 | 0.0132 | 0.0137 | 0.0147 | 23% |
| Ti–H | 1.899 | 2 | 0.0143 | 0.0144 | 0.0145 | 0.0147 | 0.0155 | 0.0169 | 21% |
| Ti–H | 1.899 | 2 | 0.0143 | 0.0144 | 0.0145 | 0.0147 | 0.0155 | 0.0169 | 22% |
| Ti–H | 1.900 | 2 | 0.0144 | 0.0144 | 0.0145 | 0.0147 | 0.0156 | 0.0169 | 21% |
| Ti–H | 1.900 | 2 | 0.0143 | 0.0144 | 0.0145 | 0.0147 | 0.0156 | 0.0169 | 21% |
| Ti–H | 1.900 | 2 | 0.0143 | 0.0144 | 0.0145 | 0.0147 | 0.0156 | 0.0169 | 21% |
| Ti–H | 1.900 | 2 | 0.0143 | 0.0144 | 0.0145 | 0.0147 | 0.0156 | 0.0169 | 22% |
| Mg–N | 2.152 | 2 | 0.0043 | 0.0044 | 0.0051 | 0.0061 | 0.0080 | 0.0102 | 36% |
| Mg–N | 2.152 | 2 | 0.0043 | 0.0044 | 0.0051 | 0.0061 | 0.0080 | 0.0102 | 36% |
| Mg–N | 2.155 | 2 | 0.0043 | 0.0044 | 0.0051 | 0.0061 | 0.0081 | 0.0102 | 36% |
| Mg–N | 2.167 | 2 | 0.0044 | 0.0045 | 0.0051 | 0.0062 | 0.0081 | 0.0103 | 34% |
| Mg–N | 2.167 | 2 | 0.0044 | 0.0045 | 0.0051 | 0.0062 | 0.0081 | 0.0103 | 34% |
| Mg–N | 2.167 | 2 | 0.0044 | 0.0045 | 0.0051 | 0.0062 | 0.0081 | 0.0103 | 34% |
| Mg–N | 2.167 | 2 | 0.0044 | 0.0045 | 0.0051 | 0.0062 | 0.0081 | 0.0103 | 34% |
| Mg–N | 2.170 | 2 | 0.0044 | 0.0045 | 0.0052 | 0.0062 | 0.0082 | 0.0104 | 34% |
| Mg–N | 2.170 | 2 | 0.0044 | 0.0045 | 0.0052 | 0.0062 | 0.0082 | 0.0104 | 34% |
| Ti–N | 2.082 | 2 | 0.0036 | 0.0037 | 0.0043 | 0.0052 | 0.0069 | 0.0088 | 31% |
| Ti–N | 2.082 | 2 | 0.0036 | 0.0037 | 0.0043 | 0.0052 | 0.0069 | 0.0088 | 31% |
| Ti–N | 2.091 | 2 | 0.0031 | 0.0032 | 0.0036 | 0.0043 | 0.0055 | 0.0069 | 40% |
| Ti–N | 2.091 | 2 | 0.0031 | 0.0032 | 0.0036 | 0.0043 | 0.0055 | 0.0069 | 41% |
| Ti–N | 2.092 | 2 | 0.0036 | 0.0037 | 0.0043 | 0.0053 | 0.0070 | 0.0089 | 29% |
| Ti–N | 2.099 | 2 | 0.0032 | 0.0033 | 0.0037 | 0.0044 | 0.0057 | 0.0071 | 39% |
| Ti–N | 2.100 | 2 | 0.0032 | 0.0033 | 0.0037 | 0.0044 | 0.0058 | 0.0072 | 39% |
| Ti–N | 2.100 | 2 | 0.0032 | 0.0033 | 0.0037 | 0.0044 | 0.0058 | 0.0072 | 38% |
| Ti–N | 2.100 | 2 | 0.0032 | 0.0033 | 0.0037 | 0.0044 | 0.0057 | 0.0072 | 39% |
| Ti–N | 2.100 | 2 | 0.0032 | 0.0033 | 0.0037 | 0.0044 | 0.0058 | 0.0072 | 38% |
| Ti–N | 2.101 | 2 | 0.0037 | 0.0038 | 0.0044 | 0.0054 | 0.0072 | 0.0092 | 29% |
| Ti–N | 2.101 | 2 | 0.0037 | 0.0038 | 0.0044 | 0.0054 | 0.0072 | 0.0092 | 28% |
| Ti–N | 2.101 | 2 | 0.0037 | 0.0038 | 0.0044 | 0.0054 | 0.0072 | 0.0092 | 28% |
| Ti–N | 2.101 | 2 | 0.0037 | 0.0038 | 0.0044 | 0.0054 | 0.0072 | 0.0092 | 28% |
| Ti–N | 2.109 | 2 | 0.0033 | 0.0033 | 0.0038 | 0.0045 | 0.0059 | 0.0074 | 38% |
| Ti–N | 2.109 | 2 | 0.0033 | 0.0033 | 0.0038 | 0.0045 | 0.0059 | 0.0074 | 37% |
| Ti–N | 2.111 | 2 | 0.0037 | 0.0038 | 0.0045 | 0.0055 | 0.0073 | 0.0093 | 28% |
| Ti–N | 2.111 | 2 | 0.0037 | 0.0038 | 0.0045 | 0.0055 | 0.0073 | 0.0093 | 27% |
| Ti–N | 2.119 | 2 | 0.0030 | 0.0030 | 0.0033 | 0.0039 | 0.0049 | 0.0061 | 42% |
| Ti–N | 2.119 | 2 | 0.0030 | 0.0030 | 0.0033 | 0.0039 | 0.0049 | 0.0061 | 42% |
| Ti–N | 2.120 | 2 | 0.0030 | 0.0030 | 0.0033 | 0.0039 | 0.0049 | 0.0061 | 42% |
| Ti–N | 2.130 | 2 | 0.0031 | 0.0031 | 0.0034 | 0.0040 | 0.0051 | 0.0064 | 41% |
| Ti–N | 2.130 | 2 | 0.0031 | 0.0031 | 0.0034 | 0.0040 | 0.0051 | 0.0064 | 41% |
| Ti–N | 2.130 | 2 | 0.0031 | 0.0031 | 0.0034 | 0.0040 | 0.0051 | 0.0064 | 41% |
| Ti–N | 2.130 | 2 | 0.0031 | 0.0031 | 0.0034 | 0.0040 | 0.0051 | 0.0064 | 41% |
| Ti–N | 2.130 | 2 | 0.0031 | 0.0031 | 0.0034 | 0.0040 | 0.0051 | 0.0064 | 41% |
| Ti–N | 2.130 | 2 | 0.0031 | 0.0031 | 0.0034 | 0.0040 | 0.0051 | 0.0064 | 41% |

Where a shell is narrow, a measurement sees its thermal σ² and the static variance of its lengths added together. By kind, and split at any gap of over 0.2 Å, these are:

| Pair | Contacts in the primitive cell | Mean length (Å) | Static variance (Å²) | Thermal σ² at 20 K (Å²) | At 300 K | Range of lengths (Å) | Range of σ² at 300 K |
| --- | --- | --- | --- | --- | --- | --- | --- |
| H–H | 18 | 2.076 | 0.0027 | 0.0270 | 0.0285 | 2.039 to 2.149 | 0.0278 to 0.0299 |
| Mg–H from 1.88 Å | 56 | 1.975 | 0.0054 | 0.0178 | 0.0216 | 1.883 to 2.236 | 0.0159 to 0.0793 |
| Mg–H from 2.54 Å | 12 | 2.537 | 0.0000 | 0.0198 | 0.0286 | 2.537 to 2.537 | 0.0286 to 0.0286 |
| Ti–H | 24 | 1.882 | 0.0003 | 0.0136 | 0.0140 | 1.862 to 1.900 | 0.0132 to 0.0147 |
| Mg–N | 18 | 2.163 | 0.0001 | 0.0044 | 0.0062 | 2.152 to 2.170 | 0.0061 to 0.0062 |
| Ti–N | 54 | 2.108 | 0.0002 | 0.0033 | 0.0046 | 2.082 to 2.130 | 0.0039 to 0.0055 |

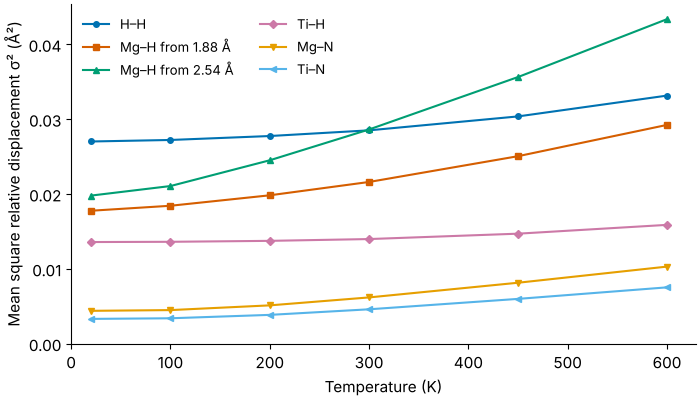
The mean σ² of each kind of near contact in S1. A stiff bond has a small value that rises slowly.

### Pair distribution

Every pair within 13.5 Å adds a Gaussian of variance σ² at its distance. With ρᵢⱼ(r) the pairs of two elements per Å and per atom, each counted from both of its atoms, ρ the atoms per Å³ and w an element's weight, G(r) = Σ wᵢ·wⱼ·ρᵢⱼ(r)/(⟨w⟩²·r) − 4πr·ρ. Here ρ = 1/8.870. For X-rays w is taken as the atomic number. At 300 K, in 1/Å²:

| r (Å) | X-rays |
| --- | --- |
| 1.20 | −1.70 |
| 1.30 | −1.84 |
| 1.40 | −1.98 |
| 1.50 | −2.12 |
| 1.60 | −2.22 |
| 1.70 | −2.17 |
| 1.80 | −1.95 |
| 1.90 | −1.73 |
| 2.00 | 1.16 |
| 2.10 | 8.76 |
| 2.20 | 2.52 |
| 2.30 | −2.66 |
| 2.40 | −3.29 |
| 2.50 | −3.41 |
| 2.60 | −3.52 |
| 2.70 | −3.64 |
| 2.80 | −2.81 |
| 2.90 | 8.96 |
| 3.00 | 28.01 |
| 3.10 | 9.57 |
| 3.20 | −1.96 |
| 3.30 | −3.68 |
| 3.40 | −3.87 |
| 3.50 | −2.96 |
| 3.60 | 0.59 |
| 3.70 | 2.38 |
| 3.80 | −2.62 |
| 3.90 | −4.61 |
| 4.00 | −4.77 |
| 4.10 | −2.93 |
| 4.20 | 2.75 |
| 4.30 | 1.27 |
| 4.40 | −3.35 |
| 4.50 | −4.53 |
| 4.60 | −1.43 |
| 4.70 | 6.50 |
| 4.80 | 4.77 |
| 4.90 | −3.38 |
| 5.00 | −4.54 |
| 5.10 | 5.19 |
| 5.20 | 21.31 |
| 5.30 | 8.26 |
| 5.40 | −3.33 |
| 5.50 | −5.45 |
| 5.60 | −5.82 |
| 5.70 | −6.13 |
| 5.80 | −6.03 |
| 5.90 | −2.76 |
| 6.00 | 4.45 |
| 6.10 | 0.65 |
| 6.20 | −4.12 |
| 6.30 | 0.42 |
| 6.40 | 3.09 |
| 6.50 | −2.60 |
| 6.60 | −0.32 |
| 6.70 | 8.40 |
| 6.80 | 3.62 |
| 6.90 | −2.12 |
| 7.00 | −0.39 |
| 7.10 | −1.70 |
| 7.20 | −5.02 |
| 7.30 | −3.11 |
| 7.40 | −2.79 |
| 7.50 | −6.24 |
| 7.60 | −4.34 |
| 7.70 | −1.65 |
| 7.80 | −1.39 |
| 7.90 | 13.16 |
| 8.00 | 18.15 |

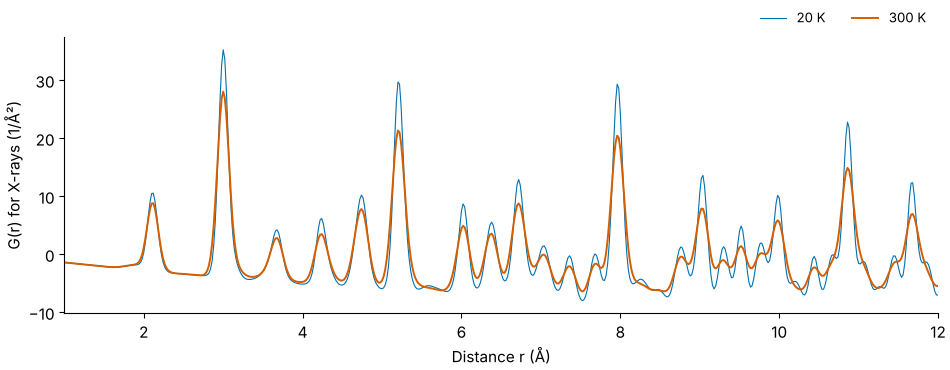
The reduced pair distribution function of S1 at 20 and 300 K, weighted for X-rays. The peaks' widths come from harmonic vibration alone, with no instrument's blur.

### Kinetic energies and isotopes

An atom's kinetic energy K is half of its share of every mode's energy, and its mean force constant is its mass times its mean square angular frequency. K exceeds the classical 3kT/2 by an amount that, when hot, goes as the force constant over the mass, so among one element's sites the stiffest draws the heavy isotopes most. Modes too soft to count elsewhere are given their classical energy here. For a nominal isotope one unit heavier than the element's mean mass m, whether or not it has one, ln β = (K/kT − 3/2)/(m + 1), to first order in the mass. For the first site below at 300 K that is (114.264/25.852 − 1.5)/(1.01 + 1) = 1454.15×10⁻³. Between two phases at equilibrium the difference of their 1000 ln β is the vibrational part of the fractionation, per thousand. In the heaviest elements the nucleus's size matters more.

| Element | Atoms | Nearest neighbour (Å) | K at 20 K (meV) | K at 300 K | K at 600 K | Force constant (N/m) | 1000 ln β at 300 K | At 600 K |
| --- | --- | --- | --- | --- | --- | --- | --- | --- |
| H | 2 | 1.868 | 113.260 | 114.264 | 126.894 | 90 | 1454.15 | 475.22 |
| H | 2 | 1.978 | 93.935 | 95.698 | 112.612 | 62 | 1096.50 | 337.65 |
| H | 2 | 1.862 | 109.136 | 110.460 | 124.224 | 85 | 1380.87 | 449.50 |
| H | 2 | 1.883 | 102.297 | 103.842 | 118.951 | 74 | 1253.38 | 398.71 |
| H | 2 | 1.978 | 93.940 | 95.703 | 112.615 | 62 | 1096.60 | 337.69 |
| H | 2 | 1.867 | 113.362 | 114.366 | 126.981 | 91 | 1456.12 | 476.06 |
| H | 2 | 1.862 | 109.146 | 110.469 | 124.231 | 86 | 1381.04 | 449.57 |
| H | 2 | 1.883 | 102.286 | 103.831 | 118.942 | 74 | 1253.17 | 398.63 |
| H | 2 | 2.062 | 87.044 | 89.315 | 108.120 | 53 | 973.54 | 294.39 |
| H | 2 | 1.868 | 113.267 | 114.271 | 126.900 | 90 | 1454.28 | 475.27 |
| H | 2 | 1.862 | 109.129 | 110.454 | 124.220 | 85 | 1380.74 | 449.46 |
| H | 2 | 1.883 | 102.259 | 103.806 | 118.924 | 74 | 1252.69 | 398.45 |
| N | 2 | 2.092 | 48.424 | 57.603 | 87.763 | 234 | 48.52 | 13.15 |
| N | 2 | 2.100 | 52.349 | 60.260 | 89.261 | 269 | 55.37 | 15.09 |
| N | 2 | 2.082 | 48.428 | 57.608 | 87.767 | 234 | 48.54 | 13.16 |
| N | 2 | 2.100 | 52.349 | 60.260 | 89.261 | 269 | 55.37 | 15.09 |
| N | 2 | 2.082 | 48.429 | 57.609 | 87.767 | 234 | 48.54 | 13.16 |
| N | 2 | 2.091 | 52.896 | 60.683 | 89.512 | 274 | 56.46 | 15.41 |
| Mg | 2 | 1.923 | 23.492 | 44.570 | 80.679 | 125 | 8.85 | 2.39 |
| Mg | 2 | 1.980 | 27.999 | 45.836 | 81.244 | 145 | 10.79 | 2.82 |
| Mg | 2 | 1.923 | 23.492 | 44.570 | 80.678 | 125 | 8.85 | 2.39 |
| Mg | 2 | 1.980 | 27.998 | 45.835 | 81.244 | 145 | 10.79 | 2.82 |
| Mg | 2 | 1.883 | 20.663 | 43.821 | 80.301 | 110 | 7.71 | 2.10 |
| Mg | 2 | 1.978 | 27.943 | 45.812 | 81.232 | 144 | 10.75 | 2.81 |
| Ti | 2 | 2.091 | 26.200 | 45.194 | 80.896 | 257 | 5.08 | 1.32 |
| Ti | 2 | 1.862 | 28.278 | 46.175 | 81.495 | 308 | 5.86 | 1.56 |
| Ti | 2 | 2.082 | 26.023 | 45.124 | 80.859 | 254 | 5.02 | 1.31 |
| Ti | 2 | 1.862 | 28.277 | 46.175 | 81.495 | 308 | 5.86 | 1.56 |
| Ti | 2 | 2.091 | 26.200 | 45.193 | 80.896 | 257 | 5.08 | 1.32 |
| Ti | 2 | 1.862 | 28.272 | 46.173 | 81.493 | 308 | 5.85 | 1.56 |

## Limits

As a test, six supercells were drawn from the harmonic phonons' own distribution of displacements, with zero-point motion. This is the rms force that the harmonic constants miss in them, as a share of the whole, at the first of 100, 300 and 600 K where it passes 40%. The test's supercell is smaller than the phonons', and has harmonic constants of its own. A large share need not shift an element's mean frequency much.

| T (K) | All atoms of S1 | H | N | Mg | Ti |
| --- | --- | --- | --- | --- | --- |
| 300 | 34% | 39% | 18% | 43% | 32% |

The motion is harmonic, so the peaks are symmetric. These values have no error bar of their own. For Mg in S1 43% of the rms force isn't harmonic at 300 K, so that element's motion is rough from there. No separate long-range electric term is added to the phonons, so the splitting of longitudinal from transverse optical modes is missing at Γ and rough near it. A shell ends at the widest gap in its distances that begins within 1.35 times the shortest. For loose contacts a small change of structure can move that end far, so their counts and means can't be compared between polymorphs. The H–H contacts stop at 2.149 Å, and the next is at 2.397 Å. No G(r) is given for neutrons, since the mean scattering length that divides it is near zero or isn't tabulated. Hydrogen's ln β is rough, since it is first order in a mass that doubles.
